# The statistical mechanics of Zn3BP3O12

The nominal charges in Zn3BP3O12 are Zn +2, B +3, P +5 and O -2. This works out the orderings within each of its polymorphs, which polymorph is lowest at each temperature, and whether it would split into other compounds. These energies come from a learned interatomic potential, not from DFT, and are for static structures at zero pressure. Heights are in meV per atom above the lowest state that the search found. A structure is given by its space group, its conventional cell in Å and degrees, and one atom of each site, with its Wyckoff position and fractional coordinates. Wave vectors and meshes refer to the primitive cell that was calculated, which isn't always the one printed. An atom's neighbours are those within 1.2 times the distance of its nearest, with each distance scaled by the two atoms' covalent radii, and any within the sum of those radii.

## Exchanges

The energy in eV to exchange two atoms and relax, from the cheapest to the dearest exchange tried:
In S1, in a cell of 38 atoms: B with P, 2.35 to 4.92; B with Zn, 1.27 to 2.60; P with Zn, 7.59 to 11.50.
In S2, in a cell of 57 atoms: B with P, 3.24 to 5.39; B with Zn, 0.73 to 2.58; P with Zn, 3.87 to 10.48.
In S3, in a cell of 57 atoms: B with P, 2.64 to 4.78; B with Zn, 0.71 to 2.72; P with Zn, 7.61 to 10.87.
In S4, in a cell of 38 atoms: B with P, 2.55 to 3.75; B with Zn, 1.42 to 2.62; P with Zn, 3.56 to 10.43.
In S5, in a cell of 38 atoms: B with P, 2.66 to 3.52; B with Zn, 1.27 to 1.73; P with Zn, 3.05 to 10.85.
In S7, in a cell of 38 atoms: B with P, 2.93 to 4.31; B with Zn, 0.79 to 2.33; P with Zn, 4.30 to 11.25.
In S8, in a cell of 57 atoms: B with P, 2.30 to 5.04; B with Zn, 1.59 to 2.82; P with Zn, 4.38 to 11.27.
In S9, in a cell of 38 atoms: B with P, 2.68 to 3.46; B with Zn, 1.20 to 1.75; P with Zn, 7.44 to 10.27.
In S11, in a cell of 38 atoms: B with P, 2.50 to 5.16; B with Zn, 0.37 to 2.21; P with Zn, 3.75 to 10.87.
In S13, in a cell of 38 atoms: B with P, 2.71 to 5.05; B with Zn, 1.18 to 1.94; P with Zn, 4.15 to 10.57.
In S14, in a cell of 38 atoms: B with P, 2.40 to 4.50; B with Zn, 1.44 to 2.27; P with Zn, 3.45 to 10.58.
In S16, in a cell of 57 atoms: B with P, 1.80 to 5.92; B with Zn, 1.55 to 2.89; P with Zn, 2.98 to 11.07.

## Framework F1

Framework F1 was taken from state S11. In its cell of 38 atoms, B and Zn share sites, which gives 28 arrangements. With the shared sites taken as alike it has space group Pc, and 2 symmetry operations map the cell on itself. Symmetry leaves 16 distinct ones, and all were relaxed. In 13 the atoms left the framework as they relaxed.

At 300 K, kT = 0.02585 eV. For F1, the 10 largest terms g exp(−ΔE/kT), with ΔE in eV for the cell of 38 atoms above its lowest ordering, and g the number of arrangements that an ordering stands for:
1 × exp(−0.0000/0.02585) = 1
2 × exp(−0.4078/0.02585) = 2.823e-07
1 × exp(−0.6037/0.02585) = 7.225e-11
2 × exp(−0.9795/0.02585) = 7.01e-17
2 × exp(−1.0081/0.02585) = 2.324e-17
2 × exp(−1.3878/0.02585) = 9.72e-24
2 × exp(−1.6078/0.02585) = 1.957e-27
2 × exp(−1.7640/0.02585) = 4.64e-30
1 × exp(−1.7766/0.02585) = 1.426e-30
2 × exp(−1.8023/0.02585) = 1.056e-30
The other 6 orderings add 0.
Z = 1, so F = −kT ln Z = 0.0000 eV for the cell, or 0.00 meV/atom. The mean ΔE is 0.0000 eV, so S = ln Z + ⟨ΔE⟩/kT = 0.000 + 0.000 = 0.000 k for the cell, against ln 28 = 3.332 k for a random arrangement.

At 900 K, kT = 0.07756 eV. For F1, the 10 largest terms g exp(−ΔE/kT), with ΔE in eV for the cell of 38 atoms above its lowest ordering, and g the number of arrangements that an ordering stands for:
1 × exp(−0.0000/0.07756) = 1
2 × exp(−0.4078/0.07756) = 0.01041
1 × exp(−0.6037/0.07756) = 0.0004165
2 × exp(−0.9795/0.07756) = 6.545e-06
2 × exp(−1.0081/0.07756) = 4.53e-06
2 × exp(−1.3878/0.07756) = 3.388e-08
2 × exp(−1.6078/0.07756) = 1.985e-09
2 × exp(−1.7640/0.07756) = 2.648e-10
2 × exp(−1.8023/0.07756) = 1.617e-10
1 × exp(−1.7766/0.07756) = 1.126e-10
The other 6 orderings add 1.721e-11.
Z = 1.011, so F = −kT ln Z = -0.0008 eV for the cell, or -0.02 meV/atom. The mean ΔE is 0.0045 eV, so S = ln Z + ⟨ΔE⟩/kT = 0.011 + 0.058 = 0.068 k for the cell, against ln 28 = 3.332 k for a random arrangement.

For F1 against temperature: the mean energy and the free energy of the arrangements (meV/atom above the lowest state, without vibrations), their entropy and heat capacity (k per atom), the lowest ordering's share, and the Warren–Cowley parameters of nearest shared sites (B-Zn), which are negative where unlike neighbours are commoner than by chance. Where the atoms' sizes differ much, that shell can miss the longer bonds, and since the parameters are normalised by the overall composition they can then pass their usual bounds. An ordering's symmetry copies count as arrangements here. A random arrangement's entropy is 0.088 k per atom.
100 K: E +8.2, F +8.2, S 0.000, C 0.000, lowest 100%, α -0.60
200 K: E +8.2, F +8.2, S 0.000, C 0.000, lowest 100%, α -0.60
300 K: E +8.2, F +8.2, S 0.000, C 0.000, lowest 100%, α -0.60
450 K: E +8.2, F +8.2, S 0.000, C 0.000, lowest 100%, α -0.60
600 K: E +8.2, F +8.2, S 0.000, C 0.001, lowest 100%, α -0.60
750 K: E +8.3, F +8.2, S 0.001, C 0.004, lowest 100%, α -0.60
900 K: E +8.4, F +8.2, S 0.002, C 0.008, lowest 99%, α -0.61; 1.1% has left the framework
1050 K: E +8.5, F +8.2, S 0.003, C 0.013, lowest 98%, α -0.61; 2.3% has left the framework
1200 K: E +8.7, F +8.1, S 0.005, C 0.018, lowest 96%, α -0.62; 4.0% has left the framework
1500 K: E +9.3, F +7.9, S 0.010, C 0.026, lowest 91%, α -0.65; 8.7% has left the framework
1800 K: E +10.0, F +7.6, S 0.016, C 0.031, lowest 85%, α -0.68; 14% has left the framework

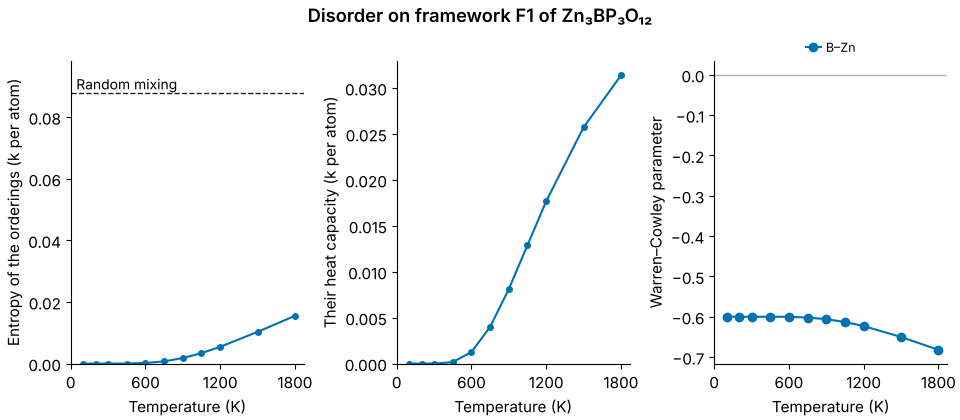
The orderings of framework F1 in equilibrium, without vibrations. Their entropy is 0.000 k per atom at 300 K and 0.002 at 900 K, against 0.088 for random mixing. A negative Warren–Cowley parameter means that unlike neighbours are commoner than by chance.

The lowest ordering of F1:
Pc; a 4.503, b 14.555, c 6.592, α 90.0, β 103.7, γ 90.0
Zn 2a 0.608 0.271 0.987
Zn 2a 0.692 0.537 0.239
Zn 2a 0.731 0.036 0.605
B 2a 0.185 0.249 0.346
P 2a 0.767 0.747 0.081
P 2a 0.183 0.407 0.123
P 2a 0.265 0.901 0.632
O 2a 0.917 0.474 0.044
O 2a 0.022 0.683 0.685
O 2a 0.082 0.731 0.033
O 2a 0.723 0.328 0.734
O 2a 0.335 0.622 0.453
O 2a 0.404 0.448 0.310
O 2a 0.517 0.264 0.374
O 2a 0.031 0.966 0.507
O 2a 0.100 0.158 0.274
O 2a 0.740 0.838 0.180
O 2a 0.390 0.162 0.990
O 2a 0.522 0.957 0.776
Zn has 4 O at 1.87–2.15 Å; B has 4 O at 1.43–1.51 Å; P has 4 O at 1.49–1.60 Å.
Volume 11.05 Å³/atom. Energy +8.2 meV/atom.

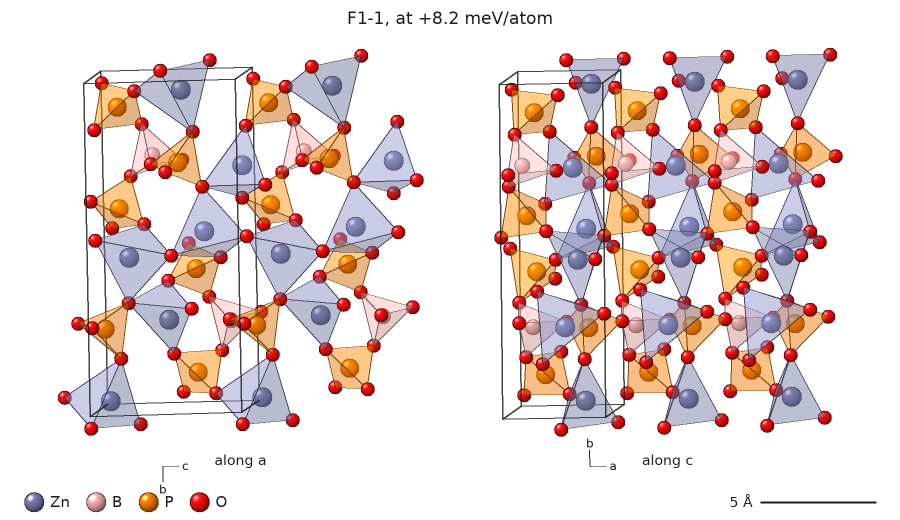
F1-1, at +8.2 meV/atom, seen along a (left) and along c (right), with its conventional cell outlined. Polyhedra are drawn round Zn, B and P.

The special quasirandom structure of F1, relaxed:
P1; a 4.834, b 7.644, c 13.436, α 82.2, β 82.5, γ 77.8
Zn 0.204 0.637 0.328
Zn 0.764 0.710 0.526
Zn 0.246 0.116 0.721
Zn 0.409 0.635 0.726
Zn 0.762 0.255 0.036
Zn 0.643 0.924 0.963
B 0.211 0.154 0.233
B 0.752 0.207 0.451
P 0.818 0.871 0.733
P 0.232 0.975 0.428
P 0.287 0.431 0.551
P 0.730 0.356 0.262
P 0.252 0.310 0.901
P 0.141 0.894 0.120
O 0.014 0.125 0.482
O 0.126 0.340 0.638
O 0.142 0.873 0.717
O 0.093 0.498 0.465
O 0.703 0.206 0.353
O 0.415 0.583 0.578
O 0.311 0.049 0.317
O 0.495 0.931 0.480
O 0.077 0.825 0.425
O 0.557 0.292 0.516
O 0.608 0.536 0.297
O 0.770 0.722 0.671
O 0.034 0.396 0.982
O 0.048 0.785 0.216
O 0.064 0.333 0.242
O 0.893 0.976 0.058
O 0.723 0.811 0.842
O 0.210 0.079 0.149
O 0.368 0.449 0.826
O 0.509 0.190 0.955
O 0.126 0.178 0.854
O 0.399 0.801 0.061
O 0.660 0.054 0.694
O 0.609 0.299 0.177
Zn has 4 or 5 O at 1.84–2.18 Å; B has 3 O at 1.33–1.42 Å; P has 4 O at 1.49–1.63 Å.
Volume 12.58 Å³/atom. Energy +72.7 meV/atom.

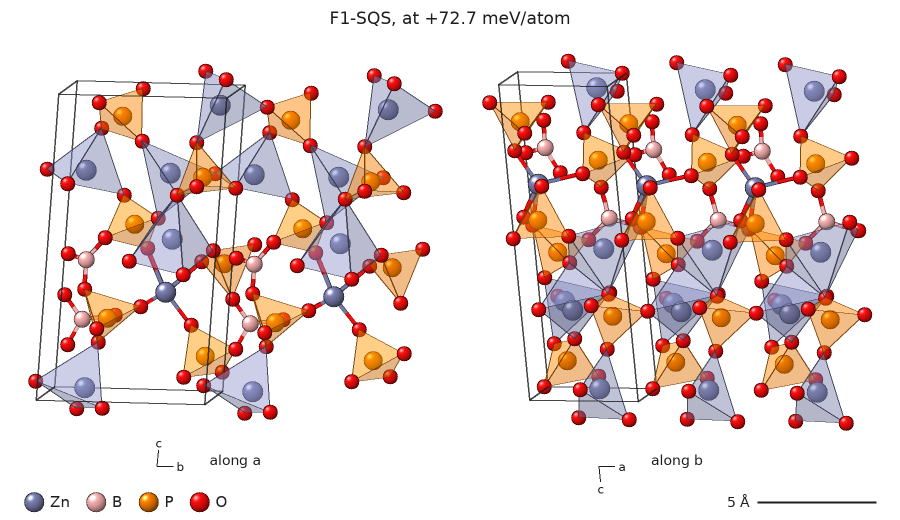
F1-SQS, at +72.7 meV/atom, seen along a (left) and along b (right), with its conventional cell outlined. Polyhedra are drawn round Zn and P where four to nine neighbours enclose it.

## Competing phases

74 phases of these elements were relaxed in the same potential. They are known or predicted structures, some with an element swapped. The lowest mixture of them with the composition Zn3BP3O12, by shares of the atoms, with formation energies in eV per atom:
0.3158 of BPO4 (I-4), -2.5851
0.6842 of Zn3P2O8 (C2/c), -2.2676
The mixture's formation energy is -2.3679 and that of the lowest state of Zn3BP3O12 is -2.3406 eV per atom, so the crystal lies 27.3 meV/atom above the mixture at 0 K, without zero-point energy. At 0 K in this potential, Zn3BP3O12 is unstable against decomposition into BPO4 and Zn3P2O8. A competing phase that the list lacks would raise that height.

Other phases, with the space group that each started in, its formation energy in eV per atom and its height in meV per atom above that mixture's plane, which isn't unique, as the mixture has fewer phases than elements:
ZnP2 (P21/c) -0.285, 0
Zn4B6O13 (I-43m) -2.442, 0
Zn2P2O7 (C2/c) -2.318, +2
Zn2P2O7 (Pbcm) -2.317, +2
ZnP2 (P43212) -0.283, +3
ZnP2 (P41212) -0.283, +3
Zn3P2O8 (P21/c) -2.265, +3
Zn3P2O8 (P21/c) -2.262, +5
Zn2P2O7 (C2/c) -2.314, +5
Zn3P2O8 (P21/c) -2.262, +6
Zn2P2O7 (C2/m) -2.312, +8
ZnB4O7 (Pbca) -2.558, +12
ZnB4O7 (Cmcm) -2.553, +17
BPO4 (P3121) -2.561, +24
Zn4P2O9 (P21) -2.198, +32
B2O3 (Cmc21) -2.651, +36
Zn3BPO7 (Cm) -2.247, +37
Zn3BPO7 (P-6) -2.244, +39
B2O3 (P3121) -2.640, +47
ZnP2O6 (C2/c) -2.340, +55
ZnP2O6 (Cc) -2.321, +74
Zn7P10 (Fdd2) -0.226, +86
ZnP4 (P41212) -0.153, +86
ZnP4 (P21/c) -0.152, +87
Zn2B2O5 (P-1) -2.282, +92
ZnB4O7 (Pmn21) -2.475, +95
Zn3B2O6 (P-1) -2.205, +98
Zn3B2O6 (Cc) -2.202, +101
Zn3B2O6 (C2/c) -2.202, +101
ZnP (Pbca) -0.238, +105
Zn3B2O6 (Pnnm) -2.177, +126
Zn3P2 (P42/nmc) -0.250, +128
Zn3P2 (Ia-3) -0.225, +153
ZnP4O11 (P21/c) -2.287, +159
ZnP4O11 (P-1) -2.285, +160
P (Cmce) 0.000, +170
P (P2/c) 0.006, +176
P (P-1) 0.009, +179
ZnO (P63mc) -1.772, +210
ZnO (F-43m) -1.757, +225
ZnO (P42/mnm) -1.739, +244
ZnO (P63/mmc) -1.716, +266
P (Pmna) 0.109, +279
PO2 (Pnma) -2.065, +290
P2O5 (Pnma) -2.215, +297
P2O5 (Fdd2) -2.207, +305
P2O5 (P212121) -2.195, +318
P4O9 (R-3c) -2.112, +328
PO2 (C2/c) -2.016, +340
P2O5 (R3c) -2.167, +345
BP (F-43m) -0.502, +356
BP (P63mc) -0.488, +370
Zn (P63/mmc) 0.000, +516
Zn (R-3m) 0.007, +523
Zn (Fm-3m) 0.026, +542
Zn3P2O12 (P-1) -1.632, +913
B6P (R-3m) -0.318, +1031
B6O (R-3m) -0.770, +1047
B36O5 (P-1) -0.641, +1137
B84O11 (P1) -0.605, +1161
B8O (P21/m) -0.577, +1180
B8O (Cm) -0.577, +1180
B8O (Pm) -0.577, +1181
B (R-3m) 0.000, +1546
B (Pnnm) 0.027, +1572
B (R-3m) 0.051, +1596
B (P42/nnm) 0.135, +1681
O2 (C2/m) 0.000, +3449
O2 (P41212) 0.000, +3449

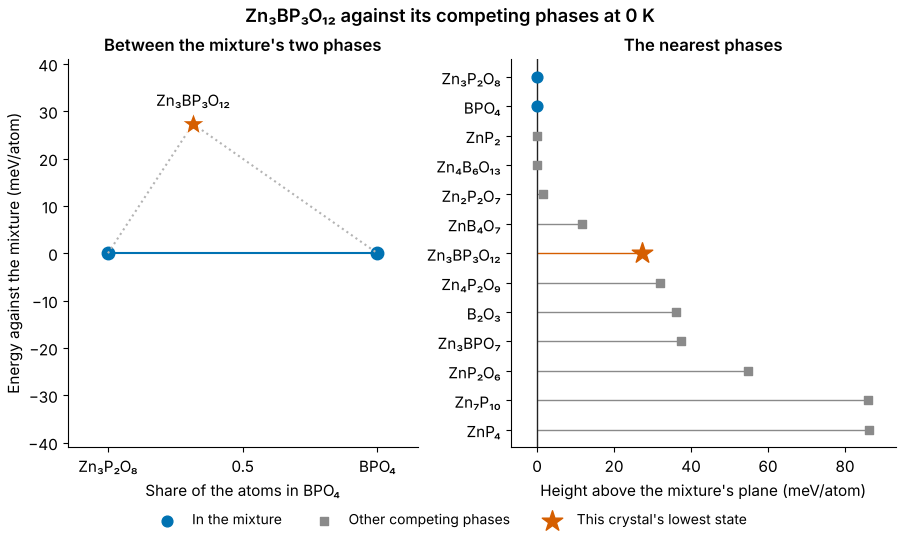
At 0 K the lowest state of Zn3BP3O12 lies 27.3 meV/atom above the lowest mixture of the competing phases that were tried, which by shares of the atoms is 68% Zn3P2O8 and 32% BPO4. On the right, the lowest form of each nearby phase is set against a plane through the mixture's energies. With fewer phases than elements that plane isn't unique, so the other phases' heights depend on its choice.

## The polymorphs against temperature

A polymorph is one ordered structure, or one framework with all its orderings, and states of nearly the same structure count as one. Its free energy is its static energy, with the free energy of its own orderings if it has any, plus harmonic vibrations, which for a framework are interpolated between those of up to three orderings. The symmetry copies of a framework's lowest ordering don't count as entropy in it. Polymorphs don't mix: at each temperature the crystal takes the one of lowest free energy. The harmonic estimate flatters floppy frameworks, above all when hot, and knows nothing of melting. Orderings are worked out for only a few frameworks at most, so any other polymorph has no entropy of mixing, and its free energy is an upper bound.

The polymorphs in order of free energy at 300 K, with the space group (at a tolerance of its own, so it can differ from the other tables') and the volume in Å³/atom of the lowest state, and the energy in meV per atom above the products: static, and then the free energy at 100, 300, 600 and 900 K:
S1, Cc, 11.23: +27.3; +26.1, +25.2, +23.5, +21.7
S3, P1, 11.03: +29.7; +28.8, +28.5, +27.6, +26.7 (orderings of one framework, which takes in F1)
S9, Cc, 11.56: +33.5; +32.6, +32.0, +30.7, +29.3
S7, P1, 10.93: +33.3; +32.4, +32.5, +32.5, +32.2
S14, P1, 11.48: +36.1; +34.6, +33.7, +31.8, +29.7
S18, Cc, 11.30: +36.9; +35.3, +34.5, +32.6, +30.6
S19, P1, 11.50: +37.1; +35.6, +34.5, +32.3, +29.9
S13, P1, 11.01: +35.8; +34.5, +34.9, +35.2, +35.3
S16, P1, 11.25: +36.7; +35.6, +35.4, +34.7, +33.9
S21, P1, 11.73: +37.8; +36.5, +35.4, +33.4, +31.2
S17, P1, 11.12: +36.8; +35.8, +35.7, +35.2, +34.6
S22, P1, 10.98: +37.9; +36.8, +36.3, +35.4, +34.3
S30, P1, 11.18: +39.3; +37.9, +36.9, +35.1, +33.1
S34, P1, 11.67: +39.8; +38.1, +37.1, +34.9, +32.7
S33, Cc, 11.93: +39.7; +38.2, +37.2, +35.1, +33.0
S39, P1, 11.76: +40.8; +39.1, +37.6, +34.8, +31.9
S40, P1, 12.59: +40.9; +39.8, +39.1, +37.8, +36.3
S80, P1, 12.82: +44.6; +42.8, +40.3, +35.6, +30.9
S363, R3c, 13.68: +61.2; +59.0, +55.6, +49.7, +43.7
S360, R3c, 11.90: +61.1; +58.8, +56.9, +52.9, +48.7

Would Zn3BP3O12 split into other compounds? At each temperature in K, its lowest polymorph, that polymorph's free energy in meV per atom above the products', so that it splits where this is positive, and the reaction:
0 (static): S1, +27.3; Zn3BP3O12 → BPO4 + Zn3P2O8
100: S1, +26.1; Zn3BP3O12 → BPO4 + Zn3P2O8
200: S1, +25.7; Zn3BP3O12 → BPO4 + Zn3P2O8
300: S1, +25.2; Zn3BP3O12 → BPO4 + Zn3P2O8
450: S1, +24.4; Zn3BP3O12 → BPO4 + Zn3P2O8
600: S1, +23.5; Zn3BP3O12 → BPO4 + Zn3P2O8
750: S1, +22.6; Zn3BP3O12 → BPO4 + Zn3P2O8
900: S1, +21.7; Zn3BP3O12 → BPO4 + Zn3P2O8

In this potential, at 100, 200, 300, 450, 600, 750 and 900 K Zn3BP3O12 is unstable, and would split into BPO4 and Zn3P2O8. The products are the lowest mixture of the competing phases at each temperature, as ordered harmonic solids or ideal gases at 1 bar. There are no liquids, so a temperature at which a gas appears is rough. They form no solid solutions, which flatters a hot crystal. Nothing here says how fast it would split.

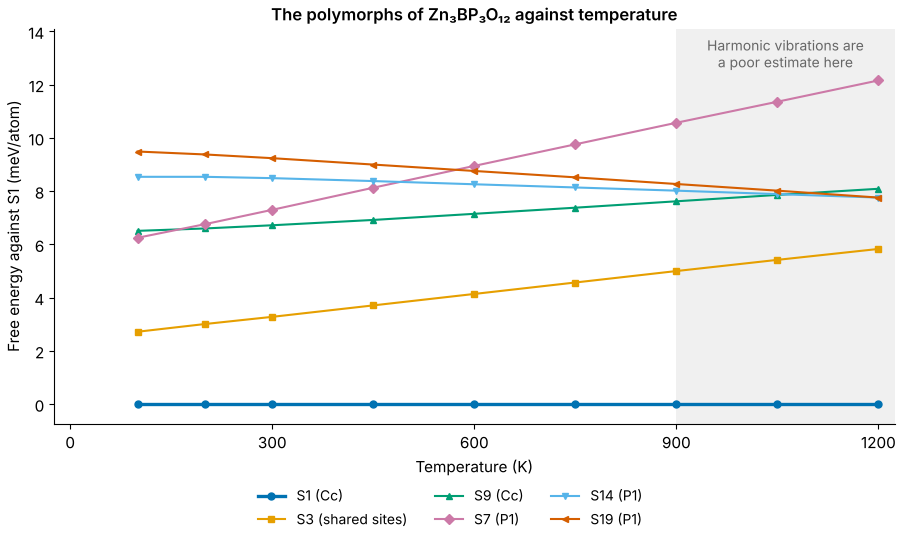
The free energies of the 6 polymorphs that come nearest to the lowest at some temperature up to 900 K, each with harmonic vibrations and any orderings of its own. The lowest is S1 from 100 to 900 K. The next is S3 at 300 K, 3.3 meV/atom higher, and S3 at 900 K, 5.0 meV/atom higher.

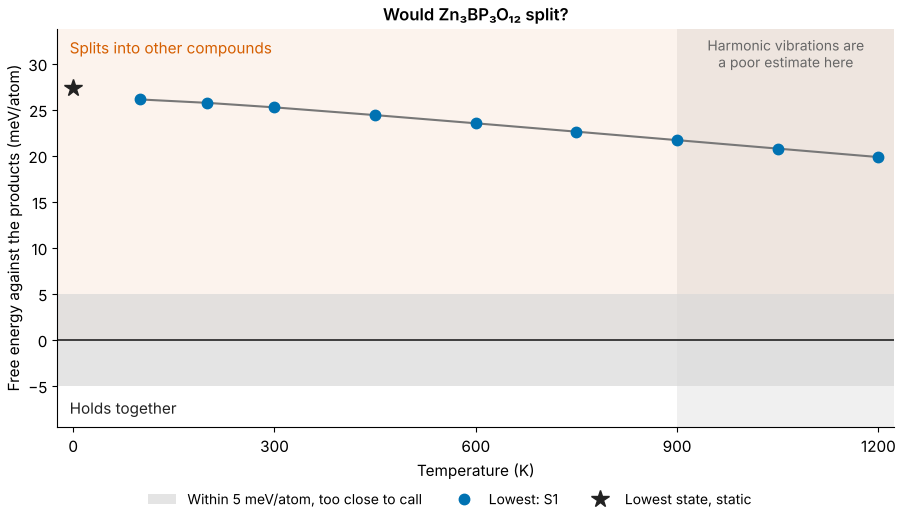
The free energy of the lowest polymorph against the lowest products at each temperature, in the learned potential with harmonic vibrations on both sides. It lies at +25.2 meV/atom at 300 K and +21.7 at 900 K. The products are BPO4 and Zn3P2O8 at 300 K, and the same at 900 K. They form no solid solutions, and nothing is allowed to melt.
